# Local structure and the atoms' vibrations: MgGa2Ge20, polymorph F1

MgGa2Ge20 is treated as an alloy, with no charges.

The phonons here are calculated in the learned interatomic potential that was used for the structure search.

Total scattering and X-ray absorption fine structure see distances between atoms, blurred by vibration. Neighbours tend to move together, so the blur is less than their separate motions would give. For two atoms joined by the unit vector d, the mean square relative displacement is σ² = d·U₁·d + d·U₂·d − 2⟨(d·u₁)(d·u₂)⟩, where U is an atom's own mean square displacement and the last term is summed over all the phonons with their phases.

Polymorph F1's values are those of ordering F1-1 (R3m, 23 atoms) alone. It stands for 98% of the weight at 300 K, which is its own and that of any other orderings that weren't calculated and are assigned to it. It is periodic, so disorder among the sites isn't included.

## Polymorph F1

The phonons are the learned potential's, from a supercell of 2139 atoms and a mesh of 20×20×2 wave vectors. Distances are those of its static structure, with no thermal expansion.

### Near contacts

Each row is a set of contacts that symmetry makes equal, in the first shell of its two elements. Two elements are listed if their shortest distance is within 1.25 times the larger of their nearest-neighbour distances. A shell ends at the widest gap in their distances that begins within 1.35 times the shortest. σ² is in Å². The last column is the share of the two atoms' separate motion at 300 K that their moving together removes.

| Pair | Length (Å) | In the primitive cell | σ² at 20 K | σ² at 100 K | σ² at 200 K | σ² at 300 K | σ² at 450 K | σ² at 600 K | Correlation |
| --- | --- | --- | --- | --- | --- | --- | --- | --- | --- |
| Mg–Ga | 3.249 | 3 | 0.0057 | 0.0086 | 0.0144 | 0.0207 | 0.0305 | 0.0403 | 12% |
| Mg–Ga | 3.249 | 3 | 0.0057 | 0.0086 | 0.0144 | 0.0207 | 0.0305 | 0.0403 | 12% |
| Mg–Ge | 2.716 | 3 | 0.0042 | 0.0049 | 0.0071 | 0.0099 | 0.0142 | 0.0186 | 57% |
| Mg–Ge | 2.716 | 3 | 0.0042 | 0.0049 | 0.0071 | 0.0099 | 0.0142 | 0.0186 | 57% |
| Ga–Ge | 2.452 | 1 | 0.0019 | 0.0021 | 0.0028 | 0.0038 | 0.0054 | 0.0070 | 76% |
| Ga–Ge | 2.452 | 1 | 0.0019 | 0.0021 | 0.0028 | 0.0038 | 0.0054 | 0.0070 | 76% |
| Ga–Ge | 2.485 | 3 | 0.0022 | 0.0025 | 0.0036 | 0.0050 | 0.0072 | 0.0095 | 74% |
| Ga–Ge | 2.485 | 3 | 0.0022 | 0.0025 | 0.0036 | 0.0050 | 0.0072 | 0.0095 | 74% |
| Ge–Ge | 2.450 | 1 | 0.0018 | 0.0019 | 0.0025 | 0.0034 | 0.0048 | 0.0062 | 75% |
| Ge–Ge | 2.450 | 1 | 0.0018 | 0.0019 | 0.0025 | 0.0034 | 0.0048 | 0.0062 | 75% |
| Ge–Ge | 2.451 | 1 | 0.0018 | 0.0019 | 0.0026 | 0.0034 | 0.0048 | 0.0063 | 76% |
| Ge–Ge | 2.452 | 1 | 0.0018 | 0.0019 | 0.0026 | 0.0034 | 0.0048 | 0.0063 | 76% |
| Ge–Ge | 2.452 | 1 | 0.0018 | 0.0019 | 0.0026 | 0.0034 | 0.0048 | 0.0063 | 76% |
| Ge–Ge | 2.453 | 1 | 0.0018 | 0.0019 | 0.0026 | 0.0035 | 0.0049 | 0.0064 | 76% |
| Ge–Ge | 2.453 | 1 | 0.0018 | 0.0019 | 0.0026 | 0.0035 | 0.0049 | 0.0064 | 76% |
| Ge–Ge | 2.463 | 3 | 0.0018 | 0.0020 | 0.0027 | 0.0036 | 0.0050 | 0.0066 | 75% |
| Ge–Ge | 2.463 | 3 | 0.0018 | 0.0020 | 0.0027 | 0.0035 | 0.0050 | 0.0066 | 75% |
| Ge–Ge | 2.464 | 3 | 0.0018 | 0.0020 | 0.0027 | 0.0036 | 0.0050 | 0.0066 | 75% |
| Ge–Ge | 2.464 | 3 | 0.0018 | 0.0020 | 0.0027 | 0.0036 | 0.0050 | 0.0066 | 75% |
| Ge–Ge | 2.464 | 3 | 0.0018 | 0.0020 | 0.0027 | 0.0036 | 0.0050 | 0.0066 | 75% |
| Ge–Ge | 2.465 | 3 | 0.0018 | 0.0020 | 0.0027 | 0.0036 | 0.0051 | 0.0066 | 75% |
| Ge–Ge | 2.465 | 3 | 0.0019 | 0.0020 | 0.0027 | 0.0036 | 0.0051 | 0.0067 | 76% |
| Ge–Ge | 2.465 | 3 | 0.0019 | 0.0020 | 0.0027 | 0.0036 | 0.0051 | 0.0067 | 76% |
| Ge–Ge | 2.465 | 3 | 0.0018 | 0.0020 | 0.0027 | 0.0036 | 0.0051 | 0.0066 | 75% |
| Ge–Ge | 2.471 | 1 | 0.0018 | 0.0020 | 0.0026 | 0.0035 | 0.0050 | 0.0065 | 75% |
| Ge–Ge | 2.796 | 1 | 0.0038 | 0.0061 | 0.0107 | 0.0156 | 0.0231 | 0.0307 | 33% |

Where a shell is narrow, a measurement sees its thermal σ² and the static variance of its lengths added together. By kind, and split at any gap of over 0.2 Å, these are:

| Pair | Contacts in the primitive cell | Mean length (Å) | Static variance (Å²) | Thermal σ² at 20 K (Å²) | At 300 K | Range of lengths (Å) | Range of σ² at 300 K |
| --- | --- | --- | --- | --- | --- | --- | --- |
| Mg–Ga | 6 | 3.249 | 0.0000 | 0.0057 | 0.0207 | 3.249 to 3.249 | 0.0207 to 0.0207 |
| Mg–Ge | 6 | 2.716 | 0.0000 | 0.0042 | 0.0099 | 2.716 to 2.716 | 0.0099 to 0.0099 |
| Ga–Ge | 8 | 2.477 | 0.0002 | 0.0021 | 0.0047 | 2.452 to 2.485 | 0.0038 to 0.0050 |
| Ge–Ge from 2.45 Å | 35 | 2.462 | 0.0000 | 0.0018 | 0.0035 | 2.450 to 2.471 | 0.0034 to 0.0036 |
| Ge–Ge from 2.80 Å | 1 | 2.796 | 0.0000 | 0.0038 | 0.0156 | 2.796 to 2.796 | 0.0156 to 0.0156 |

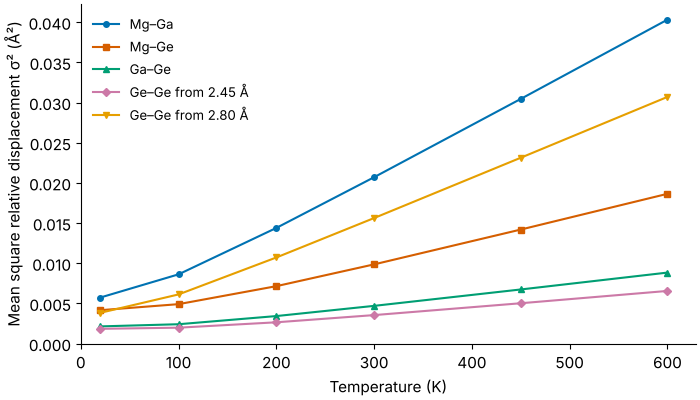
The mean σ² of each kind of near contact in F1. A stiff bond has a small value that rises slowly.

### Pair distribution

Every pair within 13.5 Å adds a Gaussian of variance σ² at its distance. With ρᵢⱼ(r) the pairs of two elements per Å and per atom, each counted from both of its atoms, ρ the atoms per Å³ and w an element's weight, G(r) = Σ wᵢ·wⱼ·ρᵢⱼ(r)/(⟨w⟩²·r) − 4πr·ρ. Here ρ = 1/22.246. For X-rays w is taken as the atomic number, and for neutrons it is the natural element's scattering length in pymatgen's table. At 300 K, in 1/Å²:

| r (Å) | X-rays | neutrons |
| --- | --- | --- |
| 1.20 | −0.68 | −0.68 |
| 1.30 | −0.73 | −0.73 |
| 1.40 | −0.79 | −0.79 |
| 1.50 | −0.85 | −0.85 |
| 1.60 | −0.90 | −0.90 |
| 1.70 | −0.96 | −0.96 |
| 1.80 | −1.02 | −1.02 |
| 1.90 | −1.07 | −1.07 |
| 2.00 | −1.13 | −1.13 |
| 2.10 | −1.19 | −1.19 |
| 2.20 | −1.24 | −1.24 |
| 2.30 | −0.99 | −1.00 |
| 2.40 | 4.88 | 4.73 |
| 2.50 | 7.18 | 6.99 |
| 2.60 | −0.36 | −0.28 |
| 2.70 | −1.12 | −0.90 |
| 2.80 | −1.27 | −1.11 |
| 2.90 | −1.50 | −1.46 |
| 3.00 | −1.62 | −1.59 |
| 3.10 | −1.64 | −1.58 |
| 3.20 | −1.64 | −1.54 |
| 3.30 | −1.71 | −1.61 |
| 3.40 | −1.83 | −1.77 |
| 3.50 | −1.94 | −1.92 |
| 3.60 | −2.02 | −2.02 |
| 3.70 | −2.00 | −1.99 |
| 3.80 | −1.01 | −1.03 |
| 3.90 | 3.51 | 3.42 |
| 4.00 | 8.87 | 8.70 |
| 4.10 | 6.06 | 5.93 |
| 4.20 | 0.30 | 0.24 |
| 4.30 | −1.71 | −1.75 |
| 4.40 | −1.87 | −1.91 |
| 4.50 | −0.85 | −0.91 |
| 4.60 | 2.50 | 2.40 |
| 4.70 | 5.55 | 5.42 |
| 4.80 | 3.75 | 3.69 |
| 4.90 | −0.06 | −0.03 |
| 5.00 | −2.02 | −1.94 |
| 5.10 | −2.54 | −2.41 |
| 5.20 | −2.67 | −2.51 |
| 5.30 | −2.79 | −2.66 |
| 5.40 | −2.78 | −2.70 |
| 5.50 | −2.08 | −2.06 |
| 5.60 | −0.41 | −0.43 |
| 5.70 | 0.51 | 0.46 |
| 5.80 | −0.70 | −0.76 |
| 5.90 | −2.06 | −2.11 |
| 6.00 | −1.51 | −1.60 |
| 6.10 | 1.40 | 1.29 |
| 6.20 | 3.33 | 3.27 |
| 6.30 | 0.92 | 0.98 |
| 6.40 | −1.98 | −1.82 |
| 6.50 | −2.87 | −2.68 |
| 6.60 | −2.99 | −2.79 |
| 6.70 | −2.49 | −2.30 |
| 6.80 | 0.41 | 0.51 |
| 6.90 | 5.40 | 5.36 |
| 7.00 | 6.50 | 6.37 |
| 7.10 | 2.32 | 2.21 |
| 7.20 | −0.16 | −0.26 |
| 7.30 | 1.38 | 1.26 |
| 7.40 | 2.45 | 2.33 |
| 7.50 | 0.29 | 0.22 |
| 7.60 | −2.01 | −1.99 |
| 7.70 | −2.86 | −2.78 |
| 7.80 | −3.06 | −2.97 |
| 7.90 | −1.81 | −1.79 |
| 8.00 | 0.51 | 0.44 |

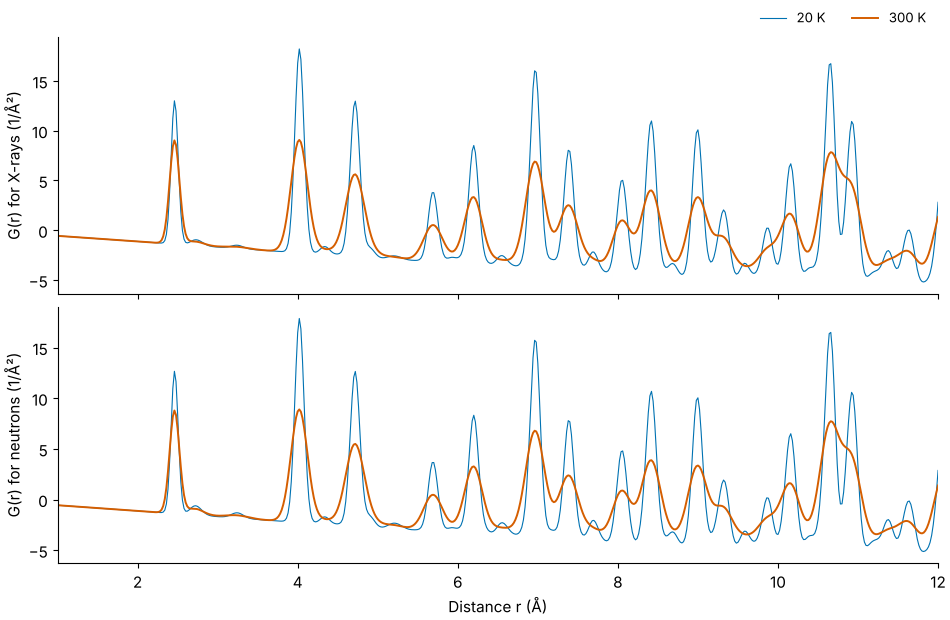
The reduced pair distribution function of F1 at 20 and 300 K, weighted for X-rays and for neutrons. The peaks' widths come from harmonic vibration alone, with no instrument's blur.

### Kinetic energies and isotopes

An atom's kinetic energy K is half of its share of every mode's energy, and its mean force constant is its mass times its mean square angular frequency. K exceeds the classical 3kT/2 by an amount that, when hot, goes as the force constant over the mass, so among one element's sites the stiffest draws the heavy isotopes most. Modes too soft to count elsewhere are given their classical energy here. For a nominal isotope one unit heavier than the element's mean mass m, whether or not it has one, ln β = (K/kT − 3/2)/(m + 1), to first order in the mass. For the first site below at 300 K that is (42.491/25.852 − 1.5)/(24.30 + 1) = 5.68×10⁻³. Between two phases at equilibrium the difference of their 1000 ln β is the vibrational part of the fractionation, per thousand. In the heaviest elements the nucleus's size matters more.

| Element | Atoms | Nearest neighbour (Å) | K at 20 K (meV) | K at 300 K | K at 600 K | Force constant (N/m) | 1000 ln β at 300 K | At 600 K |
| --- | --- | --- | --- | --- | --- | --- | --- | --- |
| Mg | 1 | 2.716 | 20.029 | 42.491 | 79.446 | 73 | 5.68 | 1.44 |
| Ga | 1 | 2.452 | 15.254 | 41.134 | 78.751 | 133 | 1.29 | 0.33 |
| Ga | 1 | 2.452 | 15.254 | 41.134 | 78.751 | 133 | 1.29 | 0.33 |
| Ge | 1 | 2.450 | 17.756 | 41.932 | 79.162 | 186 | 1.66 | 0.42 |
| Ge | 1 | 2.450 | 17.734 | 41.923 | 79.157 | 186 | 1.65 | 0.42 |
| Ge | 1 | 2.451 | 17.752 | 41.930 | 79.161 | 186 | 1.66 | 0.42 |
| Ge | 1 | 2.453 | 17.703 | 41.914 | 79.152 | 185 | 1.65 | 0.42 |
| Ge | 1 | 2.485 | 15.464 | 41.252 | 78.812 | 145 | 1.30 | 0.33 |
| Ge | 1 | 2.452 | 17.252 | 41.773 | 79.080 | 176 | 1.57 | 0.40 |
| Ge | 1 | 2.485 | 15.464 | 41.252 | 78.812 | 145 | 1.30 | 0.33 |
| Ge | 1 | 2.452 | 17.251 | 41.773 | 79.079 | 176 | 1.57 | 0.40 |
| Ge | 1 | 2.452 | 17.725 | 41.921 | 79.156 | 185 | 1.65 | 0.42 |
| Ge | 1 | 2.453 | 17.564 | 41.873 | 79.131 | 182 | 1.63 | 0.41 |
| Ge | 1 | 2.453 | 17.702 | 41.914 | 79.152 | 185 | 1.65 | 0.42 |
| Ge | 1 | 2.453 | 17.565 | 41.873 | 79.131 | 182 | 1.63 | 0.41 |
| Ge | 1 | 2.452 | 17.745 | 41.928 | 79.159 | 186 | 1.65 | 0.42 |
| Ge | 1 | 2.450 | 17.763 | 41.934 | 79.163 | 186 | 1.66 | 0.42 |
| Ge | 1 | 2.452 | 17.725 | 41.921 | 79.156 | 185 | 1.65 | 0.42 |
| Ge | 1 | 2.465 | 17.620 | 41.882 | 79.136 | 183 | 1.63 | 0.41 |
| Ge | 1 | 2.465 | 17.615 | 41.880 | 79.135 | 183 | 1.63 | 0.41 |
| Ge | 1 | 2.450 | 17.726 | 41.921 | 79.156 | 185 | 1.65 | 0.42 |
| Ge | 1 | 2.452 | 17.742 | 41.926 | 79.159 | 186 | 1.65 | 0.42 |
| Ge | 1 | 2.451 | 17.757 | 41.932 | 79.162 | 186 | 1.66 | 0.42 |

## Limits

The motion is harmonic, so the peaks are symmetric. These values have no error bar of their own.
